# Piezoelectricity, polarisation and second harmonics: Be2VBr8, polymorph S69

The nominal charges in Be2VBr8 are Be +2, V +4 and Br -1.

## Strained cells

The point group 2 has no inversion centre, so a strain can polarise the crystal. The relaxed cell was strained in each of the six ways, in both senses, with the atoms held at their fractional places. Each cell gave its polarisation as a Berry phase, its stress and its forces, in r²SCAN+rVV10 with a Hubbard U of 4.66 eV on V in our DFT code, on a mesh of 7×6×4 k-points. Shears are engineering strains, and a positive stress is a tension. The phases are along the cell's three vectors, in cycles, and only their changes mean anything. For each cell our DFT code printed the axis, the mesh, and the electronic, ionic and total phases, and returned the stress in GPa, as xx, yy, zz, yz, xz and xy, and the forces in eV/Å:

```
strain xx +1%
b1 7×6×4 -0.33574852 35.33964709 35.00389857
b2 7×6×4 0.00000015 30.00000000 30.00000015
b3 7×6×4 -0.00000006 30.00000000 29.99999994
stress 0.6144 0.2972 0.1260 0.0000 -0.1337 0.0000
Be1 0.00000 -0.04441 0.00000
Be2 0.00000 0.04460 0.00000
V1 0.00000 -0.14429 0.00000
Br1 -0.12465 0.08259 0.03819
Br2 0.01014 -0.01196 0.00540
Br3 0.12465 0.08259 -0.03819
Br4 -0.01014 -0.01196 -0.00540
Br5 -0.01751 0.00112 -0.02118
Br6 0.15345 0.00030 -0.04624
Br7 0.01751 0.00112 0.02118
Br8 -0.15345 0.00030 0.04624

strain xx -1%
b1 7×6×4 -0.32800089 35.33964710 35.01164621
b2 7×6×4 0.00000006 30.00000000 30.00000006
b3 7×6×4 -0.00000011 30.00000000 29.99999989
stress -0.6554 -0.3255 -0.1283 0.0000 0.1574 0.0000
Be1 0.00000 0.05241 0.00000
Be2 0.00000 -0.05250 0.00000
V1 0.00000 0.15733 0.00000
Br1 0.13286 -0.08979 -0.04087
Br2 -0.00930 0.01189 -0.00754
Br3 -0.13286 -0.08979 0.04087
Br4 0.00930 0.01189 0.00754
Br5 0.01824 -0.00097 0.01639
Br6 -0.16160 0.00025 0.04862
Br7 -0.01824 -0.00097 -0.01639
Br8 0.16160 0.00025 -0.04862

strain yy +1%
b1 7×6×4 -0.33171575 35.33964710 35.00793135
b2 7×6×4 0.00000013 30.00000000 30.00000013
b3 7×6×4 -0.00000008 30.00000000 29.99999992
stress 0.2996 0.5651 0.2925 0.0000 0.0141 0.0000
Be1 0.00000 0.00260 0.00000
Be2 0.00000 -0.00223 0.00000
V1 0.00000 -0.00347 0.00000
Br1 -0.06263 0.05348 0.01836
Br2 0.02044 -0.05174 0.06308
Br3 0.06263 0.05348 -0.01837
Br4 -0.02044 -0.05174 -0.06308
Br5 -0.02407 -0.00058 -0.08016
Br6 0.07673 0.00039 -0.02806
Br7 0.02407 -0.00058 0.08016
Br8 -0.07673 0.00039 0.02806

strain yy -1%
b1 7×6×4 -0.33215034 35.33964709 35.00749675
b2 7×6×4 0.00000009 30.00000000 30.00000009
b3 7×6×4 -0.00000010 30.00000000 29.99999990
stress -0.3231 -0.5884 -0.3069 0.0000 -0.0067 0.0000
Be1 0.00000 0.00058 0.00000
Be2 0.00000 -0.00084 0.00000
V1 0.00000 0.00326 0.00000
Br1 0.06621 -0.05440 -0.01887
Br2 -0.02045 0.05190 -0.06772
Br3 -0.06621 -0.05440 0.01887
Br4 0.02045 0.05190 0.06772
Br5 0.02640 0.00080 0.07980
Br6 -0.08206 0.00020 0.02845
Br7 -0.02640 0.00080 -0.07980
Br8 0.08206 0.00020 -0.02845

strain zz +1%
b1 7×6×4 -0.32748244 35.33964707 35.01216463
b2 7×6×4 0.00000017 30.00000000 30.00000017
b3 7×6×4 -0.00000006 30.00000000 29.99999994
stress 0.1222 0.2858 0.6397 0.0000 0.1312 0.0000
Be1 0.00000 0.04718 0.00000
Be2 0.00000 -0.04693 0.00000
V1 0.00000 0.14742 0.00000
Br1 -0.01063 0.01090 0.00494
Br2 0.02820 -0.08331 0.13400
Br3 0.01063 0.01090 -0.00494
Br4 -0.02820 -0.08331 -0.13400
Br5 -0.04349 -0.00172 -0.15729
Br6 0.01983 0.00028 -0.01525
Br7 0.04349 -0.00172 0.15729
Br8 -0.01983 0.00028 0.01525

strain zz -1%
b1 7×6×4 -0.33653582 35.33964708 35.00311126
b2 7×6×4 0.00000006 30.00000000 30.00000006
b3 7×6×4 -0.00000011 30.00000000 29.99999989
stress -0.1321 -0.3136 -0.6772 0.0000 -0.1362 0.0000
Be1 0.00000 -0.04866 0.00000
Be2 0.00000 0.04855 0.00000
V1 0.00000 -0.16023 0.00000
Br1 0.01252 -0.01196 -0.00463
Br2 -0.02947 0.08994 -0.14408
Br3 -0.01253 -0.01196 0.00463
Br4 0.02947 0.08994 0.14408
Br5 0.04804 0.00199 0.15979
Br6 -0.02082 0.00020 0.01371
Br7 -0.04804 0.00199 -0.15979
Br8 0.02082 0.00020 -0.01371

strain yz +2%
b1 7×6×4 -0.32776108 35.33964708 35.01188599
b2 7×6×4 0.00408931 29.99999999 30.00408930
b3 7×6×4 0.00447355 30.00000001 30.00447355
stress -0.0078 -0.0241 -0.0240 0.6506 -0.0011 0.0061
Be1 0.06007 -0.00463 0.06557
Be2 -0.05813 0.00476 -0.08487
V1 0.18545 -0.00970 0.32437
Br1 -0.04946 0.04167 0.03007
Br2 -0.04417 0.14764 -0.20122
Br3 -0.05139 -0.04272 0.02969
Br4 -0.04069 -0.13785 -0.18248
Br5 0.00363 -0.16224 0.01253
Br6 -0.00384 -0.05568 0.00355
Br7 -0.00162 0.16267 0.00034
Br8 0.00015 0.05609 0.00246

strain yz -2%
b1 7×6×4 -0.33632379 35.33964709 35.00332331
b2 7×6×4 -0.00408908 29.99999999 29.99591091
b3 7×6×4 -0.00447372 30.00000001 29.99552629
stress -0.0078 -0.0241 -0.0240 -0.6506 -0.0011 -0.0061
Be1 -0.06007 -0.00463 -0.06557
Be2 0.05813 0.00476 0.08487
V1 -0.18545 -0.00970 -0.32437
Br1 0.05139 -0.04272 -0.02969
Br2 0.04069 -0.13785 0.18248
Br3 0.04946 0.04167 -0.03007
Br4 0.04417 0.14764 0.20122
Br5 0.00161 0.16267 -0.00034
Br6 -0.00015 0.05609 -0.00246
Br7 -0.00363 -0.16224 -0.01253
Br8 0.00384 -0.05567 -0.00355

strain xz +2%
b1 7×6×4 -0.32712320 35.33964709 35.01252389
b2 7×6×4 0.00000005 30.00000000 30.00000005
b3 7×6×4 -0.00000010 30.00000000 29.99999990
stress -0.2972 0.0107 0.2656 0.0000 0.3207 0.0000
Be1 0.00000 0.07660 0.00000
Be2 0.00000 -0.07671 0.00000
V1 0.00000 0.18858 0.00000
Br1 0.07937 -0.04730 -0.04403
Br2 0.03005 -0.04954 0.06668
Br3 -0.07937 -0.04730 0.04403
Br4 -0.03005 -0.04954 -0.06668
Br5 -0.05048 0.00306 -0.09876
Br6 -0.09681 -0.00045 0.05503
Br7 0.05048 0.00306 0.09876
Br8 0.09681 -0.00045 -0.05503

strain xz -2%
b1 7×6×4 -0.33670871 35.33964709 35.00293838
b2 7×6×4 0.00000019 30.00000000 30.00000019
b3 7×6×4 -0.00000006 30.00000000 29.99999994
stress 0.2844 -0.0311 -0.2686 0.0000 -0.3119 0.0000
Be1 0.00000 -0.07384 0.00000
Be2 0.00000 0.07404 0.00000
V1 0.00000 -0.18822 0.00000
Br1 -0.07591 0.04518 0.04511
Br2 -0.02885 0.05063 -0.06984
Br3 0.07590 0.04518 -0.04511
Br4 0.02885 0.05063 0.06984
Br5 0.05180 -0.00277 0.09733
Br6 0.09274 0.00098 -0.05599
Br7 -0.05180 -0.00277 -0.09733
Br8 -0.09274 0.00098 0.05599

strain xy +2%
b1 7×6×4 -0.33542826 35.33964710 35.00421884
b2 7×6×4 -0.01008141 29.99999999 29.98991858
b3 7×6×4 0.00269430 30.00000000 30.00269430
stress -0.0277 -0.0247 -0.0047 0.0061 0.0098 0.6480
Be1 -0.07283 0.00774 0.05073
Be2 0.07603 -0.00775 -0.06665
V1 -0.30721 0.00983 0.21595
Br1 0.18766 -0.14651 -0.06093
Br2 -0.02517 0.04194 -0.05548
Br3 0.16971 0.13573 -0.05589
Br4 -0.02600 -0.04175 -0.05276
Br5 0.00268 -0.05311 0.00807
Br6 -0.01102 0.16388 0.00529
Br7 -0.00061 0.05329 0.00996
Br8 0.00675 -0.16330 0.00172

strain xy -2%
b1 7×6×4 -0.32804067 35.33964709 35.01160641
b2 7×6×4 0.01008173 29.99999999 30.01008172
b3 7×6×4 -0.00269439 30.00000000 29.99730561
stress -0.0277 -0.0247 -0.0047 -0.0060 0.0098 -0.6480
Be1 0.07283 0.00774 -0.05073
Be2 -0.07603 -0.00775 0.06665
V1 0.30720 0.00984 -0.21595
Br1 -0.16971 0.13573 0.05589
Br2 0.02600 -0.04175 0.05276
Br3 -0.18766 -0.14651 0.06093
Br4 0.02518 0.04194 0.05548
Br5 0.00061 0.05329 -0.00996
Br6 -0.00675 -0.16330 -0.00172
Br7 -0.00268 -0.05311 -0.00807
Br8 0.01102 0.16388 -0.00529
```

A change of one cycle is a polarisation of one electron's charge times that vector over the volume. For the strain xy the phases change by -0.00739, -0.02016, 0.00539 over 4%. Multiplying by the unstrained vectors, dividing by 323.38 Å³ and by the strain, and taking 1 e/Å² as 16.022 C/m² gives 0.143, 0.000, -0.066 C/m² along x, y and z. Here and below a 3×6 matrix has the polarisation along x, y and z as rows and the strains xx, yy, zz, yz, xz and xy as columns. With the atoms held, and averaged over the symmetry, the piezoelectric tensor e in C/m² is:

```
 0.000   0.000   0.000  -0.070   0.000   0.143
 0.106  -0.006  -0.124   0.000  -0.066   0.000
 0.000   0.000   0.000  -0.109   0.000  -0.066
```

Real atoms don't stay put. The strain's forces on them, Λ, shift them by Φ⁻¹Λ, where Φ is the force constants, and the Born charges turn those shifts into a polarisation. The shifts, in Å for a strain of 1, are the following for one atom of each site, along x, y and z:

| Site | xx | yy | zz | yz | xz | xy |
| --- | --- | --- | --- | --- | --- | --- |
| Be1 | 0.00 -0.04 0.00 | 0.00 -0.27 0.00 | 0.00 -0.21 0.00 | 0.39 0.00 0.00 | 0.00 0.22 0.00 | -0.15 0.00 0.16 |
| Be2 | 0.00 -0.03 0.00 | 0.00 -0.29 0.00 | 0.00 -0.21 0.00 | 0.20 0.00 -0.15 | 0.00 0.20 0.00 | -0.01 0.00 0.02 |
| V1 | 0.00 -0.19 0.00 | 0.00 0.28 0.00 | 0.00 0.54 0.00 | -0.24 0.00 0.26 | 0.00 -0.13 0.00 | -0.08 0.00 0.01 |
| Br1 | -0.99 0.53 0.70 | -0.22 1.09 0.35 | -0.27 0.46 -0.24 | -0.48 0.07 0.69 | 0.24 -0.18 -0.88 | 0.61 -0.69 -0.18 |
| Br2 | 0.50 -0.34 -0.16 | 0.40 -0.39 0.28 | -0.53 -0.10 1.45 | -0.27 0.53 -0.62 | 0.07 -0.39 0.27 | -0.30 0.28 -0.07 |
| Br5 | -0.17 -0.03 -0.09 | 0.22 -0.28 -0.80 | -0.48 -0.22 -1.33 | 0.28 -1.41 -0.07 | -0.65 0.22 -0.29 | -0.09 -0.46 0.12 |
| Br6 | 1.51 -0.03 0.02 | 0.76 -0.28 0.03 | -0.09 -0.20 -0.65 | 0.29 -0.44 -0.06 | -0.42 0.20 0.31 | -0.09 1.42 0.04 |

They add this to e, in C/m²:

```
 0.000   0.000   0.000   0.093   0.000  -0.124
-0.129  -0.007   0.136   0.000   0.080   0.000
 0.000   0.000   0.000   0.118   0.000   0.065
```

So the whole tensor is:

```
 0.000   0.000   0.000   0.024   0.000   0.020
-0.023  -0.013   0.012   0.000   0.015   0.000
 0.000   0.000   0.000   0.009   0.000   0.000
```

Its largest entry has a size of 0.02 ± 0.01 C/m². None of the tests changes it in these digits.

The same shifts lower the elastic constants by ΛᵀΦ⁻¹Λ/V, from a mean of 62.3 GPa for C₁₁, C₂₂ and C₃₃ with the atoms held to 22.9. At zero field, in GPa, they are:

```
17.5   6.0   4.9   0.0  -1.9   0.0
 6.0  33.5   4.6   0.0   1.4   0.0
 4.9   4.6  17.7   0.0   1.7   0.0
 0.0   0.0   0.0   5.8   0.0   0.7
-1.9   1.4   1.7   0.0   5.2   0.0
 0.0   0.0   0.0   0.7   0.0   6.7
```

The response to a stress is d = e C⁻¹, in pC/N:

```
 0.00   0.00   0.00   3.77   0.00   2.57
-1.20  -0.40   0.89   0.00   2.20   0.00
 0.00   0.00   0.00   1.62   0.00  -0.23
```

Over all directions, the largest longitudinal coefficient, the charge on two faces for a force across them, is 1.8 ± 0.1 pC/N, along (0.53, 0.55, 0.65). Worked out again, it changes by 0.02 with every frequency raised by 0.06%, as the tests moved the first frozen mode, with its noise added in quadrature; by 0.01 with the field's response from the other k-mesh. In quadrature those give 0.02. The strained cells' mesh, cutoff and step weren't tested, and aren't in these error bars. In Kelvin's form, which doubles the shear constants, the lowest eigenvalue of the elastic constants is 7.5 GPa.

The log of the vibrations tells of the spins and the U.

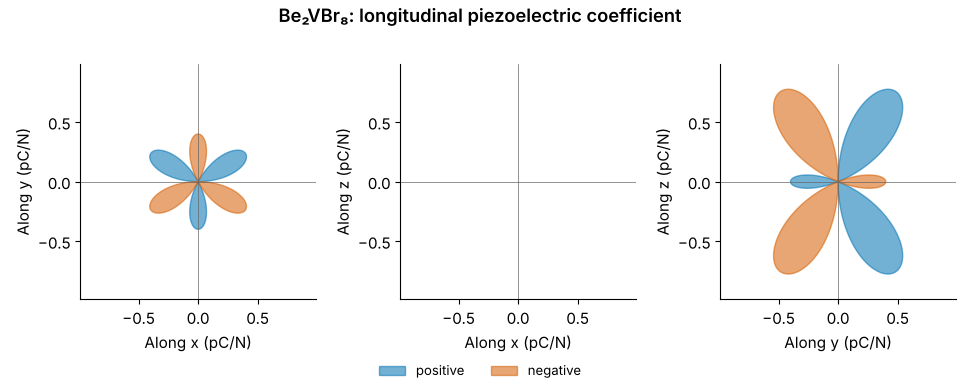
The longitudinal piezoelectric coefficient of polymorph S69 of Be2VBr8 in the three Cartesian planes. The distance from the centre is its size along that direction, and the colour its sign. A plane that looks empty has almost none.

## Polarisation

The point group 2 is polar. A polarisation has a meaning only against a non-polar reference, and the nearest centrosymmetric arrangement that was found in this cell needs an atom to move by 1.29 Å, so none is given.

## Second harmonics

The second-harmonic coefficients weren't calculated in these runs, since third-order perturbation theory was used only without spin.

The error bars are numerical, and rounded up. They leave out the functional's own error, which is usually the larger, and all effects of temperature.

```
Our DFT code, r²SCAN+rVV10+U with spin, the stress and forces of a strained cell: 11 atoms (C2 at rest), 7×6×4 k-points, 500 eV, 10 s (median of 12 runs) on one NVIDIA GB200 GPU
```

## Limits

All values are at 0 K, for a single domain.
